# Raman spectrum: Ga2Sb5F21, polymorph S2

The nominal charges in Ga2Sb5F21 are Ga +3, Sb +3 and F -1.

## The Raman tensors

A vibration scatters light if it changes the polarisability. The modes are from r²SCAN+rVV10. Third-order perturbation theory in r²SCAN, in our DFT code, gives how a shift of each atom changes the cell's polarisability. It bounds its own error by the change between its k-meshes and by a sum rule.

It returned these slopes of the polarisability in Å², for a shift of each atom along each axis, and 0.118 Å² as the bound on any one's error. They were then made to sum to zero over the atoms, and averaged over the symmetry.

| Atom | Shift | xx | yy | zz | yz | xz | xy |
| --- | --- | --- | --- | --- | --- | --- | --- |
| F1 | x | 1.5207 | 1.6671 | 1.1808 | 0.3564 | 0.8370 | 0.9818 |
| F1 | y | 1.7009 | 4.8740 | 1.7387 | 0.4264 | 0.2950 | 0.7999 |
| F1 | z | 1.5954 | 1.9508 | 1.4754 | 0.8726 | 0.5854 | 0.6400 |
| F2 | x | 3.2460 | 1.4625 | 3.9453 | -0.3842 | 1.8260 | -0.0867 |
| F2 | y | 0.7799 | 0.8397 | 0.9080 | 0.3792 | 0.0481 | 0.4426 |
| F2 | z | 2.2367 | 1.3353 | 3.9754 | -0.3219 | 2.1809 | -0.3995 |
| F3 | x | 0.5834 | 0.7504 | 0.5947 | -0.0202 | 0.0888 | 0.3186 |
| F3 | y | -0.3776 | 0.1708 | -0.2432 | 0.0366 | -0.0752 | 0.1454 |
| F3 | z | 0.4211 | 0.6988 | 0.5886 | 0.1386 | 0.1153 | -0.1434 |
| F4 | x | 2.1017 | 1.8999 | 3.0929 | -0.3491 | -1.4136 | 0.7384 |
| F4 | y | 1.5256 | 3.1515 | 2.4857 | 0.1013 | -0.9314 | 0.7120 |
| F4 | z | -1.4854 | -1.0320 | -3.3053 | 0.5970 | 1.9822 | -0.4513 |
| F5 | x | 0.9023 | 0.7606 | 1.2171 | -0.3923 | -0.3763 | 0.6623 |
| F5 | y | 1.4354 | 3.7615 | 2.0895 | 0.0592 | -0.8824 | 0.0732 |
| F5 | z | -0.9584 | -0.3717 | -0.9857 | 0.6999 | 0.8126 | -0.7111 |
| F6 | x | 1.1393 | 1.5791 | 0.6870 | -0.2782 | 0.4038 | -0.0949 |
| F6 | y | -0.0141 | 1.1949 | 0.0967 | 0.6766 | -0.0958 | 1.0953 |
| F6 | z | 1.6488 | 2.1433 | 1.7568 | -0.1875 | 0.2015 | -0.3219 |
| F7 | x | 3.8142 | 1.7531 | 3.2337 | -1.0437 | 1.7974 | -0.9703 |
| F7 | y | -0.6680 | -0.5354 | -1.4304 | 0.8462 | -1.0339 | 0.8902 |
| F7 | z | 1.8968 | 1.3059 | 2.7721 | -1.1434 | 1.8906 | -0.9985 |
| F8 | x | -0.9124 | -0.5276 | -0.8395 | 0.0058 | 0.2855 | 0.0720 |
| F8 | y | -0.2226 | 0.3412 | 0.0417 | 0.3873 | 0.0360 | 0.0252 |
| F8 | z | 0.4458 | 0.9584 | 0.9451 | 0.1887 | 0.0417 | 0.3235 |
| F9 | x | 7.3655 | 1.9241 | 2.6268 | -0.4154 | 0.8637 | -1.1133 |
| F9 | y | -1.3673 | -0.8570 | -0.8827 | 0.2264 | -0.3953 | 0.8211 |
| F9 | z | 0.9083 | 0.4904 | 1.0211 | -0.3415 | 0.9327 | -0.4957 |
| F10 | x | 0.8549 | 0.4572 | 0.6738 | -0.6673 | 0.9641 | -0.1517 |
| F10 | y | 0.4533 | 0.4252 | 0.7975 | 0.5745 | -0.2128 | 0.2530 |
| F10 | z | 0.8456 | 0.6196 | 1.8042 | -0.6507 | 1.2727 | -0.2737 |
| F11 | x | 2.4075 | 2.6278 | 1.5769 | -0.7180 | -0.5905 | 1.4069 |
| F11 | y | 2.0156 | 5.1325 | 1.2475 | -0.4633 | -0.2793 | 2.5692 |
| F11 | z | -0.5576 | 0.4251 | -1.1037 | 0.6888 | 0.9639 | -0.2286 |
| F12 | x | -0.4102 | -0.4740 | -0.8630 | -0.2629 | -0.2552 | -0.1186 |
| F12 | y | -0.0118 | -0.1890 | 0.5199 | -0.2391 | 0.0717 | 0.2630 |
| F12 | z | -0.2499 | -0.3326 | -0.3525 | 0.1778 | 0.1424 | 0.1199 |
| F13 | x | 4.2283 | 1.5941 | 2.1651 | -1.3337 | 1.6786 | -1.6697 |
| F13 | y | -1.9884 | -1.3672 | -1.5629 | 0.8426 | -0.9366 | 1.1892 |
| F13 | z | 2.5232 | 1.0248 | 2.1044 | -1.3535 | 1.9982 | -1.2065 |
| F14 | x | 0.1310 | 0.6045 | 0.0524 | -0.4501 | -0.1032 | 0.4617 |
| F14 | y | 0.2985 | 2.0247 | 0.6713 | -0.0090 | -0.0531 | 1.0872 |
| F14 | z | -0.4699 | -0.6827 | 0.3116 | 0.5893 | 0.2828 | 0.3674 |
| F15 | x | 0.8268 | 0.5034 | -0.1916 | -0.5448 | -0.4940 | 0.1482 |
| F15 | y | -0.7196 | -0.6311 | -1.0638 | -0.4792 | 0.0924 | 0.1687 |
| F15 | z | -0.3217 | -0.4536 | -0.5791 | 0.3485 | 0.5580 | -0.2273 |
| F16 | x | 1.4591 | 2.2236 | 0.8826 | -0.4186 | -0.7055 | 0.3550 |
| F16 | y | 0.0684 | -0.0402 | 0.1063 | -0.7585 | -0.1494 | 1.2891 |
| F16 | z | -2.0418 | -2.7123 | -1.6779 | 0.3830 | 0.4942 | -0.5956 |
| F17 | x | -1.6781 | -1.4000 | -1.4495 | -0.6436 | 0.5527 | 0.6750 |
| F17 | y | 1.1262 | 3.0879 | 2.5956 | 1.9414 | -0.5570 | -0.8892 |
| F17 | z | 1.0162 | 2.8260 | 3.6429 | 2.1819 | -0.7144 | -0.7619 |
| F18 | x | 2.9625 | 1.2818 | 3.6956 | -0.9417 | -2.0140 | 0.2590 |
| F18 | y | -0.0883 | -0.1161 | 0.6021 | -0.4338 | -0.5500 | 0.4579 |
| F18 | z | -1.4057 | -1.2439 | -4.4298 | 1.2706 | 2.5872 | -0.7569 |
| F19 | x | 0.1381 | -0.2450 | 0.4789 | -0.2385 | -0.1236 | 0.0213 |
| F19 | y | -0.5437 | -0.6807 | -1.1801 | 0.1849 | 0.1193 | 0.0315 |
| F19 | z | 0.5598 | 0.8217 | 1.0789 | -0.0827 | 0.6467 | -0.2270 |
| F20 | x | 1.5076 | 1.4492 | 1.1762 | -0.1932 | 0.1691 | -0.6216 |
| F20 | y | 0.0400 | -0.4804 | 0.0160 | 0.1155 | -0.0029 | 0.3506 |
| F20 | z | -0.1819 | -0.4853 | -0.2932 | -0.0204 | 0.2817 | -0.0061 |
| F21 | x | -0.0733 | -0.0994 | 0.3478 | -0.1331 | 0.0349 | -0.0415 |
| F21 | y | 0.5576 | 1.0933 | 1.0211 | -0.1636 | 0.0994 | 0.0021 |
| F21 | z | -0.6928 | -0.8210 | -0.8329 | 0.0455 | 0.3785 | -0.2632 |
| Ga1 | x | -0.3615 | -1.3391 | 0.3335 | 0.7781 | 0.5417 | -0.2354 |
| Ga1 | y | 0.1030 | 1.2246 | -0.4506 | -0.3837 | -0.0528 | 0.2401 |
| Ga1 | z | 0.8007 | 0.6997 | 0.7063 | -0.1158 | -0.6850 | 0.8151 |
| Ga2 | x | 0.1447 | -0.7636 | 0.2388 | 0.5746 | -0.5936 | 0.4932 |
| Ga2 | y | 0.0094 | -1.1323 | 0.3444 | 0.1508 | -0.3949 | 0.6451 |
| Ga2 | z | -0.7450 | -0.9024 | -0.5393 | 0.0053 | 0.0711 | 0.2841 |
| Sb1 | x | -9.3953 | -4.6709 | -4.7533 | 0.6378 | -0.4303 | 1.0420 |
| Sb1 | y | -0.0373 | -4.3468 | -2.4400 | 0.2238 | 1.4285 | -3.3008 |
| Sb1 | z | -0.7220 | 1.0009 | 1.7069 | -0.7025 | -3.6356 | 0.8070 |
| Sb2 | x | -6.5261 | -3.0129 | -8.2708 | 1.4530 | 0.5241 | -0.0573 |
| Sb2 | y | -0.2612 | -1.3383 | -1.5028 | -0.6054 | -0.2055 | -1.4188 |
| Sb2 | z | -0.0781 | -1.2476 | 0.1688 | -1.5691 | -4.9858 | 0.8278 |
| Sb3 | x | -6.3379 | -3.6767 | -3.2644 | 1.8759 | -1.1939 | 0.5870 |
| Sb3 | y | -0.0231 | -5.5088 | 0.0055 | -1.8603 | 0.4587 | -3.0579 |
| Sb3 | z | -1.6111 | -3.4885 | -2.9385 | -0.5217 | -2.6049 | 1.1976 |
| Sb4 | x | -2.4702 | -2.0322 | -1.7141 | 2.2352 | -1.8245 | -2.8866 |
| Sb4 | y | -3.0547 | -6.8341 | -2.0002 | -1.6192 | 1.8979 | -1.9062 |
| Sb4 | z | -2.7167 | -2.6991 | -5.7932 | -0.9160 | -1.3221 | 1.9473 |
| Sb5 | x | -7.1686 | -4.2973 | -6.8535 | 1.5116 | -0.4492 | -0.1750 |
| Sb5 | y | -0.7361 | -3.2646 | -2.5306 | -0.1576 | 2.2613 | -2.9788 |
| Sb5 | z | -0.6607 | 0.1719 | -1.2274 | -0.2607 | -4.4727 | 0.7384 |

Summing over the atoms with a mode's eigenvector, over the roots of the masses, gives its Raman tensor, in Å²/√amu. A degenerate mode has one for each partner.

| cm⁻¹ | Symmetry | xx | yy | zz | yz | xz | xy |
| --- | --- | --- | --- | --- | --- | --- | --- |
| 36.4 | A | -0.008 | 0.042 | 0.015 | 0.056 | 0.006 | -0.121 |
| 46.9 | A | 0.021 | -0.045 | -0.051 | -0.120 | -0.066 | 0.082 |
| 56.4 | A | 0.061 | 0.112 | 0.003 | -0.021 | 0.108 | 0.137 |
| 62.2 | A | 0.059 | -0.064 | 0.039 | -0.059 | -0.109 | -0.135 |
| 69.5 | A | 0.105 | 0.086 | 0.094 | 0.050 | 0.074 | -0.032 |
| 69.8 | A | -0.006 | 0.120 | -0.142 | -0.050 | -0.012 | 0.147 |
| 73.0 | A | 0.121 | 0.093 | 0.069 | -0.046 | -0.019 | 0.007 |
| 78.1 | A | -0.071 | 0.006 | 0.016 | 0.118 | -0.052 | -0.021 |
| 82.3 | A | 0.041 | -0.074 | 0.062 | -0.015 | -0.006 | -0.134 |
| 87.5 | A | -0.072 | -0.106 | 0.091 | 0.048 | -0.046 | -0.046 |
| 90.7 | A | -0.222 | 0.064 | -0.237 | 0.026 | -0.005 | 0.079 |
| 94.3 | A | 0.017 | -0.053 | -0.078 | 0.052 | -0.033 | 0.050 |
| 95.7 | A | -0.134 | 0.049 | -0.137 | -0.005 | 0.036 | 0.053 |
| 101.8 | A | -0.036 | 0.039 | 0.088 | 0.063 | -0.072 | 0.031 |
| 104.9 | A | 0.060 | 0.140 | 0.091 | -0.064 | -0.031 | 0.075 |
| 111.8 | A | -0.001 | 0.036 | 0.011 | -0.013 | -0.118 | 0.098 |
| 117.9 | A | 0.016 | 0.005 | 0.116 | -0.077 | -0.177 | 0.135 |
| 122.4 | A | -0.070 | -0.005 | -0.047 | 0.101 | 0.043 | -0.103 |
| 129.4 | A | -0.034 | -0.096 | 0.151 | -0.028 | -0.022 | 0.027 |
| 133.5 | A | -0.026 | 0.120 | 0.178 | -0.002 | -0.060 | 0.195 |
| 135.1 | A | -0.019 | -0.207 | -0.049 | 0.052 | 0.064 | -0.186 |
| 143.2 | A | -0.049 | -0.044 | 0.161 | -0.038 | 0.047 | -0.028 |
| 145.8 | A | -0.136 | 0.048 | -0.004 | 0.029 | -0.011 | -0.069 |
| 151.1 | A | -0.107 | 0.009 | 0.065 | 0.006 | 0.447 | -0.114 |
| 152.9 | A | 0.053 | -0.086 | 0.191 | -0.067 | -0.161 | -0.012 |
| 157.3 | A | -0.110 | -0.009 | -0.054 | 0.077 | 0.066 | -0.019 |
| 163.3 | A | -0.159 | -0.048 | -0.131 | 0.010 | -0.106 | 0.088 |
| 171.6 | A | -0.019 | -0.014 | -0.048 | -0.083 | -0.248 | 0.106 |
| 180.6 | A | -0.021 | 0.073 | 0.035 | -0.043 | 0.215 | 0.006 |
| 182.6 | A | 0.220 | 0.258 | 0.151 | 0.049 | -0.288 | 0.235 |
| 185.6 | A | 0.139 | 0.098 | 0.363 | -0.242 | -0.128 | -0.097 |
| 187.0 | A | -0.152 | -0.431 | -0.223 | 0.141 | 0.262 | -0.335 |
| 193.0 | A | 0.067 | -0.020 | -0.159 | 0.059 | -0.132 | 0.130 |
| 194.2 | A | -0.142 | 0.073 | 0.209 | 0.042 | -0.024 | 0.061 |
| 199.7 | A | -0.042 | 0.242 | 0.100 | 0.043 | 0.044 | 0.202 |
| 210.9 | A | -0.317 | 0.050 | -0.034 | 0.127 | -0.186 | 0.046 |
| 213.6 | A | 0.096 | -0.206 | 0.037 | -0.003 | 0.099 | 0.015 |
| 216.2 | A | 0.002 | 0.066 | 0.099 | -0.044 | -0.099 | -0.018 |
| 221.9 | A | 0.010 | 0.094 | 0.013 | 0.064 | -0.088 | 0.106 |
| 230.6 | A | 0.146 | 0.316 | 0.227 | -0.118 | 0.118 | -0.089 |
| 235.6 | A | 0.134 | -0.117 | 0.251 | -0.193 | -0.093 | -0.077 |
| 237.1 | A | 0.216 | -0.526 | 0.159 | -0.240 | -0.035 | -0.116 |
| 246.3 | A | -0.288 | -0.015 | -0.246 | -0.058 | 0.134 | -0.073 |
| 249.5 | A | -0.404 | -0.625 | -0.336 | -0.059 | -0.100 | -0.097 |
| 251.9 | A | 0.283 | 0.087 | 0.321 | -0.062 | 0.032 | 0.057 |
| 257.0 | A | 0.198 | 0.121 | -0.107 | -0.016 | -0.197 | -0.108 |
| 259.5 | A | -0.125 | -0.116 | -0.037 | 0.025 | 0.103 | 0.039 |
| 264.9 | A | -0.253 | 0.014 | -0.103 | -0.078 | -0.148 | -0.005 |
| 272.4 | A | -0.276 | 0.128 | 0.111 | 0.047 | 0.062 | -0.135 |
| 279.5 | A | 0.212 | 0.211 | 0.168 | -0.012 | -0.003 | 0.158 |
| 281.3 | A | 0.099 | -0.011 | -0.016 | -0.005 | -0.164 | 0.114 |
| 291.3 | A | -0.168 | -0.209 | -0.006 | 0.054 | -0.072 | 0.031 |
| 297.9 | A | 0.036 | -0.024 | 0.241 | 0.003 | 0.128 | -0.058 |
| 300.4 | A | -0.066 | 0.109 | -0.097 | 0.315 | 0.132 | 0.010 |
| 312.5 | A | 0.063 | 0.034 | 0.026 | 0.049 | -0.043 | -0.244 |
| 315.8 | A | 0.194 | -0.131 | 0.264 | -0.059 | 0.220 | -0.064 |
| 330.2 | A | 0.077 | -0.164 | 0.232 | -0.011 | 0.090 | -0.047 |
| 337.1 | A | 0.461 | 0.532 | 0.477 | -0.173 | 0.038 | 0.083 |
| 345.5 | A | -0.246 | -0.327 | -0.248 | -0.011 | -0.044 | -0.007 |
| 356.5 | A | -0.038 | -0.253 | -0.391 | -0.025 | 0.273 | -0.208 |
| 378.5 | A | -0.025 | 0.209 | 0.021 | 0.056 | -0.214 | 0.248 |
| 402.3 | A | -0.096 | 0.179 | -0.310 | 0.086 | -0.004 | 0.153 |
| 410.7 | A | -0.847 | -1.182 | -0.877 | 0.187 | 0.081 | -0.156 |
| 416.1 | A | -0.542 | -0.765 | -0.629 | 0.204 | 0.563 | -0.143 |
| 436.4 | A | -0.435 | -0.359 | -0.180 | 0.282 | -0.306 | 0.110 |
| 453.6 | A | -0.397 | -0.152 | -0.538 | 0.205 | -0.395 | 0.095 |
| 465.3 | A | -0.612 | -1.035 | -0.985 | 0.119 | 0.618 | -0.573 |
| 475.9 | A | 0.183 | 0.605 | -0.305 | 0.079 | 0.293 | 0.321 |
| 480.7 | A | 0.517 | 0.414 | 0.310 | -0.311 | 0.427 | 0.126 |
| 495.0 | A | 0.198 | -0.146 | 0.145 | 0.011 | 0.631 | -0.632 |
| 510.8 | A | -0.668 | -0.974 | -0.964 | -0.032 | -0.223 | -0.225 |
| 527.1 | A | -0.121 | 0.460 | 0.297 | 0.375 | 0.201 | 0.075 |
| 532.4 | A | -1.397 | -0.371 | -0.784 | 0.512 | -0.505 | 0.406 |
| 540.4 | A | 1.532 | 0.330 | 1.119 | -0.172 | 0.047 | -0.167 |
| 545.7 | A | 1.270 | 1.094 | 1.647 | -0.078 | 0.027 | -0.216 |
| 562.4 | A | 1.030 | 0.822 | 0.124 | 0.176 | 0.481 | -0.139 |
| 580.4 | A | -0.365 | -0.336 | -0.962 | -0.007 | -0.277 | -0.040 |
| 590.1 | A | -0.520 | -0.827 | -0.670 | -0.125 | 0.125 | 0.067 |
| 590.7 | A | 0.561 | 0.522 | 0.506 | -0.243 | 0.223 | -0.133 |
| 619.3 | A | -0.074 | -0.336 | -0.059 | -0.237 | 0.173 | 0.100 |
| 628.0 | A | -0.405 | -0.663 | -0.661 | -0.514 | 0.263 | 0.248 |

## The lines of a powder

A powder sees only a tensor's mean a and its anisotropy γ, summed in squares over any partners. The activity, here for each primitive cell, is 45a² + 7γ², and the depolarisation ratio is 3γ²/(45a² + 4γ²), which is 0.75 unless the mode keeps the whole symmetry. For the strongest line, at 540 cm⁻¹ (A), a² = 0.9876 and γ² = 1.2973 Å⁴/amu, so 45a² + 7γ² = 53.52. A line's area is the activity times (ν₀ − ν)⁴ (n + 1)/ν, where ν₀ is the laser's 18,797 cm⁻¹ and n is the mode's occupation, here 0.081 at 300 K. These modes include polar ones. Light that is sent straight back makes a wave along its own path, whose field mixes those modes and moves some of their scattering to other frequencies. So the waves were found for 300 directions, and each one's scattering was shared among the modes that it is made of, with a weight of 1/(1 + (Δ/15 cm⁻¹)⁴) for its distance Δ from each. That usually lowers a polar line's activity, and mixing can raise it. The depolarisation ratios are those of the plain tensors. For this line the activity that is seen becomes 45.07. As the share of the light that is sent straight back, this line's is 14.7 × 10⁻⁹ per cm and steradian.

| cm⁻¹ | Symmetry | a² | γ² | Activity (Å⁴/amu) | Activity seen | Depolarisation | Area (strongest = 100) | Kinetic energy and motion |
| --- | --- | --- | --- | --- | --- | --- | --- | --- |
| 36.4 | A | 0.0003 | 0.0555 | 0.401 | 0.388 | 0.71 | 82.6 | F 54%, Sb 37% |
| 46.9 | A | 0.0006 | 0.0811 | 0.597 | 0.593 | 0.69 | 77.6 | Sb 55%, F 43% |
| 56.4 | A | 0.0034 | 0.102 | 0.868 | 0.849 | 0.54 | 78.3 | Sb 61%, F 39% |
| 62.2 | A | 0.0001 | 0.114 | 0.804 | 0.837 | 0.74 | 64.2 | Sb 61%, F 37% |
| 69.5 | A | 0.0090 | 0.0269 | 0.591 | 0.614 | 0.16 | 38.3 | F 52%, Sb 38% |
| 69.8 | A | 0.0001 | 0.124 | 0.875 | 0.852 | 0.74 | 52.7 | Sb 55%, F 41% |
| 73.0 | A | 0.0088 | 0.0094 | 0.464 | 0.462 | 0.06 | 26.3 | Sb 51%, F 41% |
| 78.1 | A | 0.0003 | 0.0576 | 0.415 | 0.407 | 0.71 | 20.4 | F 59%, Sb 36% |
| 82.3 | A | 0.0001 | 0.0706 | 0.498 | 0.472 | 0.74 | 21.5 | F 60%, Sb 36% |
| 87.5 | A | 0.0008 | 0.0529 | 0.408 | 0.526 | 0.64 | 21.5 | F 64%, Sb 32% |
| 90.7 | A | 0.0173 | 0.107 | 1.53 | 1.40 | 0.27 | 53.6 | F 53%, Sb 39% |
| 94.3 | A | 0.0014 | 0.0262 | 0.248 | 0.294 | 0.46 | 10.5 | F 48%, Sb 46% |
| 95.7 | A | 0.0055 | 0.0464 | 0.571 | 0.681 | 0.32 | 23.6 | F 71%, Sb 26% |
| 101.8 | A | 0.0009 | 0.0418 | 0.335 | 0.338 | 0.60 | 10.5 | Sb 48%, F 47% |
| 104.9 | A | 0.0094 | 0.0369 | 0.681 | 0.665 | 0.19 | 19.5 | F 51%, Sb 44% |
| 111.8 | A | 0.0002 | 0.0723 | 0.516 | 0.318 | 0.72 | 8.4 | F 71%, Sb 26% |
| 117.9 | A | 0.0021 | 0.178 | 1.34 | 0.926 | 0.66 | 22.1 | F 65%, Sb 31% |
| 122.4 | A | 0.0017 | 0.0715 | 0.575 | 0.554 | 0.59 | 12.4 | Sb 49%, F 39% |
| 129.4 | A | 0.0001 | 0.0554 | 0.390 | 0.404 | 0.74 | 8.2 | F 71%, Sb 26% |
| 133.5 | A | 0.0082 | 0.158 | 1.47 | 1.06 | 0.47 | 20.4 | F 54%, Sb 34% |
| 135.1 | A | 0.0084 | 0.155 | 1.47 | 1.62 | 0.47 | 30.5 | F 78% |
| 143.2 | A | 0.0005 | 0.0569 | 0.421 | 0.508 | 0.68 | 8.6 | F 68%, Sb 28% |
| 145.8 | A | 0.0009 | 0.0444 | 0.353 | 0.495 | 0.61 | 8.1 | F 67%, Sb 30% |
| 151.1 | A | 0.0001 | 0.661 | 4.63 | 2.18 | 0.75 | 33.8 | F 69%, Sb 24% |
| 152.9 | A | 0.0028 | 0.149 | 1.17 | 1.39 | 0.62 | 21.1 | F 80% |
| 157.3 | A | 0.0033 | 0.0394 | 0.425 | 0.634 | 0.38 | 9.2 | F 81%, Sb 16% |
| 163.3 | A | 0.0127 | 0.0670 | 1.04 | 1.09 | 0.24 | 14.7 | F 77%, Sb 18% |
| 171.6 | A | 0.0007 | 0.240 | 1.71 | 1.85 | 0.72 | 23.1 | F 78%, Sb 21% |
| 180.6 | A | 0.0008 | 0.150 | 1.09 | 2.06 | 0.71 | 23.6 | F 83% |
| 182.6 | A | 0.0440 | 0.431 | 5.00 | 3.49 | 0.35 | 39.2 | F 87% |
| 185.6 | A | 0.0400 | 0.314 | 4.00 | 3.65 | 0.31 | 40.0 | F 83% |
| 187.0 | A | 0.0721 | 0.666 | 7.91 | 6.73 | 0.34 | 72.8 | F 83% |
| 193.0 | A | 0.0014 | 0.152 | 1.13 | 1.42 | 0.68 | 14.6 | F 83% |
| 194.2 | A | 0.0022 | 0.112 | 0.880 | 1.51 | 0.62 | 15.3 | F 85% |
| 199.7 | A | 0.0101 | 0.194 | 1.81 | 2.02 | 0.47 | 19.6 | F 84% |
| 210.9 | A | 0.0101 | 0.269 | 2.34 | 2.13 | 0.53 | 18.9 | F 81% |
| 213.6 | A | 0.0006 | 0.107 | 0.775 | 1.11 | 0.71 | 9.6 | F 83% |
| 216.2 | A | 0.0031 | 0.0437 | 0.446 | 0.747 | 0.42 | 6.4 | F 72%, Ga 23% |
| 221.9 | A | 0.0015 | 0.0760 | 0.599 | 1.51 | 0.61 | 12.4 | F 89% |
| 230.6 | A | 0.0527 | 0.129 | 3.28 | 3.33 | 0.13 | 25.6 | F 87% |
| 235.6 | A | 0.0080 | 0.262 | 2.19 | 2.52 | 0.56 | 18.7 | F 91% |
| 237.1 | A | 0.0025 | 0.727 | 5.20 | 3.61 | 0.72 | 26.5 | F 91% |
| 246.3 | A | 0.0335 | 0.145 | 2.52 | 3.81 | 0.21 | 26.4 | F 80% |
| 249.5 | A | 0.207 | 0.137 | 10.3 | 5.25 | 0.04 | 35.7 | F 82% |
| 251.9 | A | 0.0530 | 0.0716 | 2.89 | 4.22 | 0.08 | 28.2 | F 93% |
| 257.0 | A | 0.0050 | 0.228 | 1.82 | 2.17 | 0.60 | 14.1 | F 89% |
| 259.5 | A | 0.0086 | 0.0455 | 0.706 | 1.10 | 0.24 | 7.0 | F 91% |
| 264.9 | A | 0.0129 | 0.138 | 1.55 | 1.81 | 0.37 | 11.2 | F 88% |
| 272.4 | A | 0.0002 | 0.230 | 1.62 | 1.90 | 0.74 | 11.2 | F 86% |
| 279.5 | A | 0.0388 | 0.0769 | 2.28 | 1.68 | 0.11 | 9.6 | F 80% |
| 281.3 | A | 0.0006 | 0.132 | 0.949 | 1.16 | 0.72 | 6.5 | F 81% |
| 291.3 | A | 0.0163 | 0.0618 | 1.17 | 1.14 | 0.19 | 6.1 | F 85% |
| 297.9 | A | 0.0071 | 0.117 | 1.14 | 1.47 | 0.45 | 7.6 | F 66%, Ga 29% |
| 300.4 | A | 0.0003 | 0.387 | 2.72 | 2.29 | 0.74 | 11.7 | F 87% |
| 312.5 | A | 0.0017 | 0.193 | 1.42 | 2.51 | 0.68 | 12.1 | F 80% |
| 315.8 | A | 0.0118 | 0.301 | 2.64 | 3.47 | 0.52 | 16.4 | F 89% |
| 330.2 | A | 0.0023 | 0.151 | 1.16 | 2.23 | 0.64 | 9.9 | F 83% |
| 337.1 | A | 0.240 | 0.118 | 11.6 | 6.54 | 0.03 | 28.1 | F 64%, Ga 28% |
| 345.5 | A | 0.0749 | 0.0127 | 3.46 | 4.39 | 0.01 | 18.2 | F 91% |
| 356.5 | A | 0.0517 | 0.450 | 5.47 | 3.50 | 0.33 | 13.8 | F 91%; stretches Sb–F |
| 378.5 | A | 0.0047 | 0.378 | 2.86 | 4.57 | 0.66 | 16.6 | F 77%, Ga 16% |
| 402.3 | A | 0.0057 | 0.273 | 2.17 | 3.42 | 0.61 | 11.4 | F 96%; stretches Ga–F |
| 410.7 | A | 0.938 | 0.301 | 44.3 | 29.5 | 0.02 | 95.4 | F 87%; stretches Sb–F and Ga–F |
| 416.1 | A | 0.417 | 1.17 | 27.0 | 20.8 | 0.15 | 65.9 | F 93%; stretches Sb–F |
| 436.4 | A | 0.105 | 0.608 | 9.00 | 8.14 | 0.25 | 24.1 | F 91%; stretches Ga–F and Sb–F |
| 453.6 | A | 0.131 | 0.737 | 11.1 | 14.5 | 0.25 | 40.9 | F 91%; stretches Ga–F and Sb–F |
| 465.3 | A | 0.769 | 2.33 | 51.0 | 30.0 | 0.16 | 81.4 | F 89%; stretches Sb–F and Ga–F |
| 475.9 | A | 0.0258 | 1.21 | 9.62 | 12.5 | 0.60 | 33.0 | F 87%; stretches Sb–F and Ga–F |
| 480.7 | A | 0.171 | 0.917 | 14.1 | 13.3 | 0.24 | 34.4 | F 87%; stretches Sb–F |
| 495.0 | A | 0.0043 | 2.50 | 17.7 | 16.2 | 0.74 | 40.5 | F 88%; stretches Sb–F and Ga–F |
| 510.8 | A | 0.754 | 0.395 | 36.7 | 29.9 | 0.03 | 71.6 | F 83%; stretches Ga–F and Sb–F |
| 527.1 | A | 0.0449 | 0.830 | 7.83 | 18.9 | 0.47 | 43.3 | F 86%; stretches Sb–F |
| 532.4 | A | 0.724 | 2.84 | 52.5 | 25.4 | 0.19 | 57.5 | F 88%; stretches Sb–F |
| 540.4 | A | 0.988 | 1.30 | 53.5 | 45.1 | 0.08 | 100.0 | F 88%; stretches Sb–F and Ga–F |
| 545.7 | A | 1.79 | 0.400 | 83.2 | 35.7 | 0.01 | 78.2 | F 86%; stretches Ga–F and Sb–F |
| 562.4 | A | 0.434 | 1.52 | 30.2 | 22.9 | 0.18 | 48.2 | F 87%; stretches Sb–F |
| 580.4 | A | 0.307 | 0.609 | 18.1 | 16.7 | 0.11 | 33.7 | F 88%; stretches Sb–F |
| 590.1 | A | 0.452 | 0.178 | 21.6 | 26.1 | 0.03 | 51.6 | F 88%; stretches Ga–F and Sb–F |
| 590.7 | A | 0.280 | 0.383 | 15.3 | 24.3 | 0.08 | 47.9 | F 86%; stretches Sb–F |
| 619.3 | A | 0.0245 | 0.362 | 3.63 | 13.2 | 0.43 | 24.4 | F 94%; stretches Ga–F |
| 628.0 | A | 0.332 | 1.25 | 23.7 | 23.8 | 0.19 | 43.4 | F 86%; stretches Sb–F |

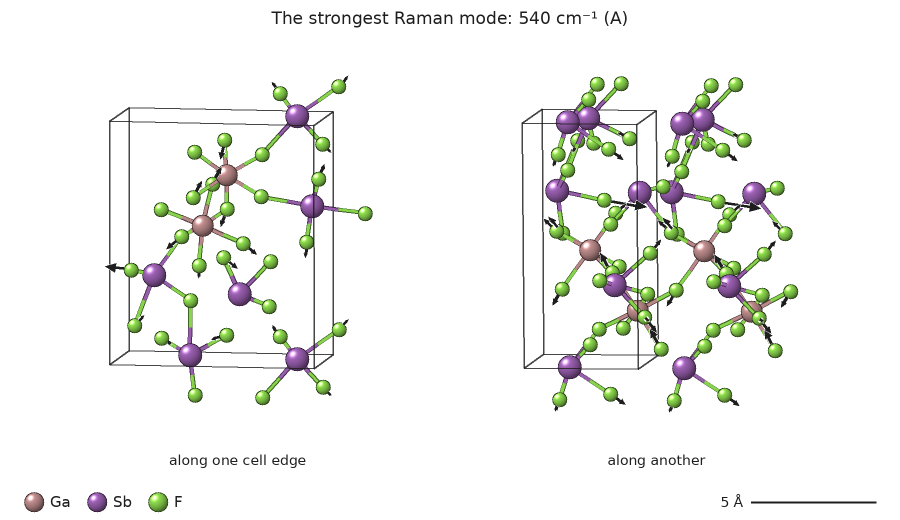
The strongest Raman mode of polymorph S2 of Ga2Sb5F21, at 540 cm⁻¹ (A). Its kinetic energy and motion: F 88%; stretches Sb–F and Ga–F. The arrows give the atoms' displacements, much enlarged and seen along two edges of the cell. Those under 15% of the largest are left out.

With each line a Lorentzian of 6 cm⁻¹, an assumed width, the spectrum's peaks are as follows, in % of the tallest.

| cm⁻¹ | Height |
| --- | --- |
| 36 | 68.0 |
| 47 | 70.6 |
| 56 | 79.4 |
| 62 | 75.0 |
| 70 | 90.6 |
| 82 | 39.4 |
| 90 | 62.4 |
| 104 | 28.0 |
| 112 | 17.6 |
| 118 | 25.9 |
| 134 | 42.1 |
| 152 | 45.2 |
| 163 | 21.3 |
| 172 | 28.4 |
| 186 | 100.0 |
| 199 | 27.9 |
| 212 | 25.3 |
| 222 | 18.1 |
| 231 | 31.5 |
| 236 | 41.4 |
| 250 | 53.5 |
| 264 | 16.5 |
| 272 | 14.1 |
| 280 | 15.0 |
| 292 | 9.1 |
| 300 | 15.2 |
| 315 | 18.8 |
| 331 | 13.1 |
| 337 | 24.8 |
| 345 | 17.8 |
| 356 | 12.9 |
| 378 | 14.3 |
| 411 | 83.6 |
| 416 | 67.7 |
| 436 | 22.1 |
| 454 | 36.4 |
| 465 | 65.9 |
| 476 | 38.6 |
| 480 | 37.9 |
| 495 | 35.5 |
| 511 | 57.8 |
| 528 | 50.9 |
| 532 | 63.9 |
| 541 | 96.5 |
| 545 | 82.3 |
| 562 | 41.1 |
| 580 | 33.5 |
| 590 | 75.9 |
| 620 | 22.8 |
| 628 | 34.7 |

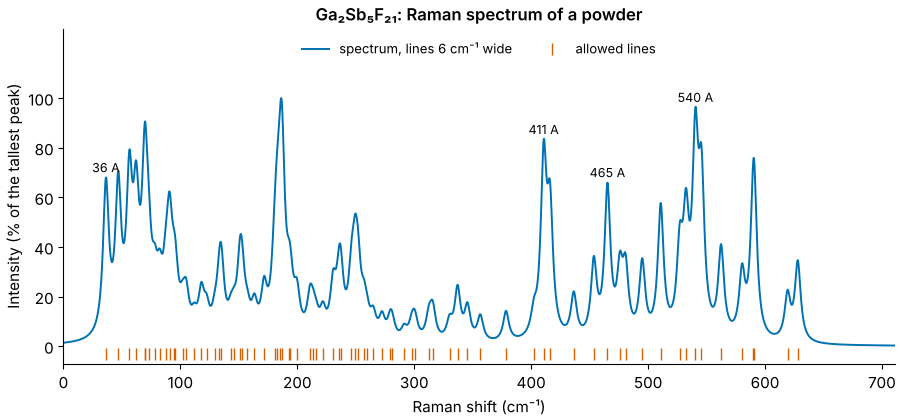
The Stokes Raman spectrum of a powder of polymorph S2 of Ga2Sb5F21, for a laser at 532 nm and 300 K, with resonance left out, with an assumed width of 6 cm⁻¹. The ticks mark every real line that symmetry allows.

## Error bars

The program's bound of 0.118 Å² is 1% of the largest slope, 9.4 Å². An area goes as a slope's square, so the strongest lines' areas are within about 3%, and weak lines' less well.

The error bars are numerical, and rounded up. They leave out the functional's own error, which is usually the larger, and all effects of temperature.

```
Our DFT code, r²SCAN, the Raman tensors by third-order perturbation theory: 28 atoms (P1 at rest), 4×2×2 k-points, 500 eV, 3.3 min on one NVIDIA GB200 GPU
```

## Limits

The polarisability is the static one. Widths are assumed, and overtones and longitudinal lines are left out.
